# Phonon polaritons: NaLi6Cr8CuO28, polymorph S64

The nominal charges in NaLi6Cr8CuO28 are Na +1, Li +1, Cr +6, Cu +1 and O -2.

The modes are from r²SCAN+rVV10, and the response to a field from r²SCAN, in our DFT code.

Light and a polar vibration of the same frequency mix into a phonon polariton. Its wave vector is k = 2πν√ε(ν), where ε(ν) is ε∞ plus each mode's S/(ν₀² − ν²). The strengths S follow from the Born charges and the modes, and are printed in the log of the infrared spectrum.

With ε∞ of 4.387, 4.083 and 4.210 along x, y and z, and without damping, these give the following. A dash marks a negative permittivity, at which no wave travels. Only the diagonal is used, which is approximate in a crystal of this low symmetry.

| cm⁻¹ | ε xx | ε yy | ε zz | k/2π along x, y, z's fields (cm⁻¹) |
| --- | --- | --- | --- | --- |
| 15.4 | 7.81 | 6.90 | 8.75 | 43 40 46 |
| 30.4 | 7.92 | 7.00 | 9.03 | 86 80 91 |
| 45.4 | 7.19 | 6.72 | 6.95 | 122 118 120 |
| 60.4 | 7.94 | 6.93 | 8.16 | 170 159 173 |
| 75.4 | 8.40 | 7.02 | 8.95 | 219 200 226 |
| 90.4 | 7.72 | 7.04 | 8.00 | 251 240 256 |
| 105.4 | 8.13 | 7.35 | 9.42 | 301 286 323 |
| 120.4 | 7.29 | 7.63 | 7.63 | 325 333 333 |
| 135.4 | 5.89 | 7.75 | 11.41 | 329 377 457 |
| 150.4 | 7.54 | 8.63 | 10.23 | 413 442 481 |
| 165.4 | 7.98 | 6.21 | 9.52 | 467 412 510 |
| 180.4 | 4.91 | 5.01 | 8.69 | 400 404 532 |
| 195.4 | 8.24 | 7.51 | 11.54 | 561 536 664 |
| 210.4 | 9.16 | 8.12 | 14.51 | 637 600 801 |
| 225.4 | 9.74 | 9.30 | 7.15 | 703 687 603 |
| 240.4 | 3.07 | 5.53 | 7.38 | 421 565 653 |
| 255.4 | 6.65 | 9.14 | 17.97 | 659 772 1083 |
| 270.4 | 9.01 | 9.04 | -8.50 | 812 813 – |
| 285.4 | 6.98 | 9.04 | -1.07 | 754 858 – |
| 300.4 | 8.79 | 14.68 | 12.01 | 890 1151 1041 |
| 315.4 | 8.63 | -17.31 | 0.59 | 927 – 243 |
| 330.4 | 11.83 | 6.22 | 39.88 | 1136 824 2087 |
| 345.4 | 3.21 | 4.91 | 10.79 | 618 765 1135 |
| 360.4 | 15.86 | 56.02 | -3.69 | 1435 2698 – |
| 375.4 | 9.60 | 19.40 | 1.50 | 1163 1654 459 |
| 390.4 | 9.61 | -0.32 | -2.23 | 1210 – – |
| 405.4 | 37.98 | 4.92 | -0.46 | 2498 899 – |
| 420.4 | 1.03 | 0.83 | -0.51 | 426 382 – |
| 435.4 | 0.63 | 0.91 | -12.47 | 345 416 – |
| 450.4 | 2.26 | -16.86 | 0.41 | 678 – 288 |
| 465.4 | 4.24 | 0.29 | 1.56 | 959 251 582 |
| 480.4 | 4.94 | 1.84 | 2.19 | 1068 651 711 |
| 495.4 | 5.43 | 2.54 | 2.65 | 1155 790 806 |
| 510.4 | 5.84 | 3.01 | 3.04 | 1233 885 889 |
| 525.4 | 6.32 | 3.41 | 3.65 | 1321 971 1004 |
| 540.4 | 6.38 | 4.11 | 3.20 | 1365 1096 966 |
| 555.4 | 6.60 | 3.43 | 3.75 | 1427 1029 1075 |
| 570.4 | 7.42 | 3.71 | 3.70 | 1553 1099 1098 |
| 585.4 | 7.04 | 3.58 | 3.60 | 1554 1108 1111 |
| 600.4 | 7.44 | 3.80 | 3.83 | 1638 1170 1175 |
| 615.4 | 7.81 | 3.95 | 3.99 | 1720 1223 1230 |
| 630.4 | 8.22 | 4.07 | 4.14 | 1808 1272 1282 |
| 645.4 | 8.69 | 4.18 | 4.27 | 1903 1320 1334 |
| 660.4 | 9.25 | 4.29 | 4.40 | 2009 1367 1385 |
| 675.4 | 9.94 | 4.39 | 4.53 | 2129 1414 1438 |
| 690.4 | 10.83 | 4.49 | 4.67 | 2272 1462 1492 |
| 705.4 | 12.03 | 4.59 | 4.82 | 2446 1511 1549 |
| 720.4 | 13.75 | 4.70 | 4.99 | 2672 1561 1610 |
| 735.4 | 16.51 | 4.82 | 5.21 | 2988 1615 1679 |
| 750.4 | 21.69 | 4.97 | 5.53 | 3495 1674 1765 |
| 765.4 | 35.95 | 5.23 | 6.23 | 4589 1750 1910 |
| 780.4 | 1346.03 | 18.34 | 61.78 | 28632 3342 6134 |
| 795.4 | -3.91 | 5.07 | 4.42 | – 1792 1671 |
| 810.4 | -71.84 | 4.91 | 5.21 | – 1796 1850 |
| 825.4 | -3.81 | 6.37 | 7.43 | – 2084 2249 |
| 840.4 | -11.35 | 5.14 | 4.20 | – 1905 1723 |
| 855.4 | -5.84 | 5.78 | 5.74 | – 2057 2049 |
| 870.4 | -3.36 | 6.36 | 6.51 | – 2196 2221 |
| 885.4 | -1.96 | 6.04 | 7.31 | – 2176 2393 |
| 900.4 | -1.86 | 7.19 | 2.18 | – 2415 1330 |
| 915.4 | 0.19 | 8.80 | 8.64 | 401 2716 2691 |
| 930.4 | 0.83 | 11.64 | 11.65 | 847 3175 3176 |
| 945.4 | 5.40 | 7.11 | 39.49 | 2196 2522 5941 |
| 960.4 | -5.73 | -30.33 | -11.67 | – – – |
| 975.4 | 249.47 | 4523.52 | 38374.78 | 15406 65603 191076 |
| 990.4 | -58.43 | -1946.05 | -31.12 | – – – |
| 1005.4 | 4.68 | -16.17 | 2.75 | 2175 – 1668 |
| 1020.4 | 0.34 | -4.46 | -3.22 | 596 – – |
| 1035.4 | -1.67 | -8.47 | -0.27 | – – – |
| 1050.4 | 1.43 | -1.12 | 0.23 | 1258 – 504 |
| 1065.4 | 1.76 | 0.80 | 1.22 | 1413 952 1177 |
| 1080.4 | 1.97 | 1.37 | 1.63 | 1517 1263 1381 |
| 1095.4 | 2.14 | 1.75 | 1.94 | 1603 1449 1524 |
| 1110.4 | 2.29 | 2.03 | 2.17 | 1679 1583 1636 |
| 1125.4 | 2.41 | 2.25 | 2.36 | 1747 1689 1728 |
| 1140.4 | 2.52 | 2.43 | 2.51 | 1810 1777 1808 |
| 1155.4 | 2.62 | 2.57 | 2.64 | 1870 1853 1879 |
| 1170.4 | 2.71 | 2.69 | 2.76 | 1926 1921 1943 |
| 1185.4 | 2.79 | 2.80 | 2.85 | 1979 1982 2002 |
| 1200.4 | 2.86 | 2.88 | 2.94 | 2031 2039 2057 |
| 1215.4 | 2.93 | 2.96 | 3.01 | 2080 2092 2109 |
| 1230.4 | 2.99 | 3.03 | 3.08 | 2128 2142 2159 |
| 1245.4 | 3.05 | 3.09 | 3.14 | 2174 2190 2206 |
| 1260.4 | 3.10 | 3.15 | 3.19 | 2220 2235 2252 |
| 1275.4 | 3.15 | 3.19 | 3.24 | 2264 2280 2296 |
| 1290.4 | 3.20 | 3.24 | 3.29 | 2308 2322 2339 |
| 1305.4 | 3.24 | 3.28 | 3.33 | 2350 2364 2381 |

Where some of the whole tensor's principal values are negative and others positive the crystal is hyperbolic, and guides light on cones. These are the ranges over which the number of negative values stays the same, leaving out those narrower than 3 cm⁻¹:

| From (cm⁻¹) | To (cm⁻¹) | Signs |
| --- | --- | --- |
| 244 | 248 | one principal value negative |
| 267 | 272 | one principal value negative |
| 276 | 281 | one principal value negative |
| 281 | 289 | one principal value negative |
| 308 | 314 | one principal value negative |
| 315 | 324 | one principal value negative |
| 325 | 329 | one principal value negative |
| 343 | 347 | one principal value negative |
| 354 | 360 | one principal value negative |
| 365 | 371 | one principal value negative |
| 410 | 415 | one principal value negative |
| 440 | 448 | one principal value negative |
| 450 | 464 | one principal value negative |
| 781 | 798 | one principal value negative |
| 807 | 827 | one principal value negative |
| 828 | 836 | one principal value negative |
| 837 | 880 | one principal value negative |
| 881 | 897 | one principal value negative |
| 899 | 918 | one principal value negative |
| 939 | 944 | one principal value negative |
| 947 | 952 | one principal value negative |
| 960 | 967 | one principal value negative |
| 968 | 972 | one principal value negative |
| 976 | 980 | two negative |
| 980 | 988 | one principal value negative |
| 992 | 996 | one principal value negative |
| 998 | 1001 | one principal value negative |
| 1002 | 1008 | two negative |
| 1015 | 1032 | two negative |
| 1035 | 1039 | two negative |
| 1039 | 1043 | one principal value negative |
| 1046 | 1054 | one principal value negative |

A flat face binds a surface polariton near where ε rises through −1, and a small sphere resonates where it rises through −2. Taking each axis as if it were isotropic, and leaving out crossings that lie within 1 cm⁻¹ of a mode with strength along that axis:

| Axis | ε = −1 (cm⁻¹) | ε = −2 (cm⁻¹) |
| --- | --- | --- |
| x | 326, 344, 355, 404, 412, 419, 423, 438, 796, 826, 893, 904, 940, 950, 961, 969, 1012, 1016 | 326, 344, 355, 404, 411, 796, 826, 879, 885, 900, 949, 961, 968, 974, 1011 |
| y | 277, 313, 322, 343, 388, 390, 395, 410, 419, 460, 942, 962, 974, 978, 992, 998, 1013, 1030, 1040, 1047 | 277, 313, 321, 387, 395, 409, 419, 458, 942, 962, 974, 977, 992, 998, 1013, 1027, 1037 |
| z | 224, 271, 285, 328, 333, 337, 372, 384, 391, 395, 416, 420, 424, 443, 783, 900, 950, 953, 969, 999, 1011, 1029 | 224, 271, 285, 313, 328, 332, 337, 370, 384, 390, 394, 404, 416, 420, 423, 440, 783, 900, 949, 953, 969, 994, 998, 1011, 1024 |

With a break of under 0.5 cm⁻¹ taken as none, the widest band in which ε is under −1 is 836.1–879.6 cm⁻¹ along x, 1014.7–1030.3 cm⁻¹ along y and 975.4–994.9 cm⁻¹ along z. Such a band can end within 1 cm⁻¹ of a mode, and so at a crossing that the table leaves out.

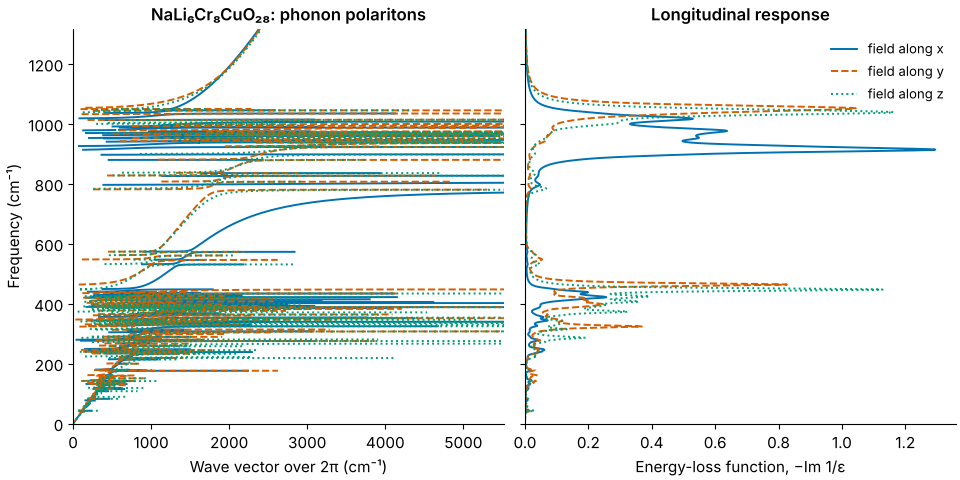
Left: the dispersion of light in polymorph S64 of NaLi6Cr8CuO28, without damping, for a field along each Cartesian axis. No wave travels where a curve is missing. Right: the energy-loss function with the assumed widths, which peaks at the longitudinal frequencies.

The widest ranges over which it is hyperbolic without a break, on a grid with steps of 0.22 cm⁻¹, are 828–897, 973–1008 and 1009–1043 cm⁻¹.
